# The orderings of V2CrGeF20 on framework F2

The nominal charges in V2CrGeF20 are V +5, Cr +6, Ge +4 and F -1. This lists ways in which its elements can be arranged on one framework, each relaxed, atoms and cell together. These energies come from a learned interatomic potential, not from DFT, and are for static structures at zero pressure.

Framework F2 was taken from state S22. In its cell of 48 atoms, V, Cr and Ge share sites, which gives 420 arrangements. With the shared sites taken as alike it has space group Cm, and 2 symmetry operations map the cell on itself. Symmetry leaves 420 distinct ones, and all were relaxed. In 100 the atoms left the framework as they relaxed.

The mean cell, in Å and degrees: a 5.469, b 11.036, c 12.900, α 110.7, β 102.3, γ 90.1
Its other atoms, in fractional coordinates:
F 0.262 0.881 0.961
F 0.769 0.515 0.060
F 0.291 0.515 0.060
F 0.725 0.881 0.966
F 0.514 0.091 0.001
F 0.467 0.324 0.934
F 0.293 0.678 0.587
F 0.644 0.587 0.291
F 0.465 0.464 0.400
F 0.092 0.886 0.659
F 0.256 0.944 0.514
F 0.928 0.463 0.398
F 0.989 0.313 0.980
F 0.785 0.012 0.568
F 0.844 0.328 0.160
F 0.097 0.176 0.736
F 0.112 0.546 0.224
F 0.626 0.170 0.735
F 0.315 0.329 0.159
F 0.566 0.887 0.659
F 0.184 0.454 0.843
F 0.828 0.074 0.160
F 0.334 0.075 0.155
F 0.841 0.440 0.681
F 0.486 0.641 0.967
F 0.569 0.882 0.138
F 0.293 0.414 0.589
F 0.291 0.288 0.584
F 0.981 0.740 0.447
F 0.780 0.635 0.559
F 0.913 0.025 0.821
F 0.465 0.741 0.447
F 0.091 0.899 0.187
F 0.662 0.453 0.843
F 0.946 0.048 0.363
F 0.968 0.649 0.934
F 0.164 0.218 0.317
F 0.111 0.659 0.761
F 0.398 0.043 0.367
F 0.644 0.658 0.761
The shared sites:
1 0.851 0.070 0.707
2 0.058 0.398 0.119
3 0.276 0.815 0.553
4 0.532 0.966 0.049
5 0.896 0.581 0.795
6 0.135 0.058 0.278
7 0.707 0.568 0.418
8 0.476 0.484 0.952

Each line gives the elements on the shared sites in that order, the space group before relaxing if it isn't P1, the number of arrangements that symmetry makes the same as this one, the relaxed volume in Å³/atom, and the energy in meV per atom above the lowest state of V2CrGeF20 that the search found. These are the 100 lowest of the 420, in no order.

V Ge V V Cr Cr V Ge, Cm, ×1, 13.90, +7.0, left the framework
Ge Cr Cr V V V V Ge, Cm, ×1, 14.90, +8.8
V Ge Ge V V Cr Cr V, Cm, ×1, 14.31, +9.1
V Cr V V Cr V Ge Ge, Cm, ×1, 14.29, +6.6
V V Ge Cr Ge V Cr V, Cm, ×1, 14.98, +8.8
Cr Cr Ge V V V V Ge, Cm, ×1, 14.11, +2.5
Cr Ge V Cr Ge V V V, Cm, ×1, 14.40, +14.1, left the framework
Cr Ge V V Cr V Ge V, Cm, ×1, 14.39, +14.2
V V V Cr Ge V Ge Cr, Cm, ×1, 15.01, +14.7
V Ge V V V Cr Ge Cr, Cm, ×1, 14.52, +14.9
V Ge Cr V Cr V Ge V, Cm, ×1, 14.35, +13.5
Cr V Ge V Cr V V Ge, Cm, ×1, 14.10, +2.4
V V Ge Cr Ge Cr V V, Cm, ×1, 15.04, +11.2
Cr V Cr V V V Ge Ge, Cm, ×1, 14.31, +8.2
Ge V Cr V Cr V V Ge, Cm, ×1, 14.88, +8.3
V V V Cr V Cr Ge Ge, Cm, ×1, 14.39, +8.5
V Ge Ge Cr V Cr V V, Cm, ×1, 14.43, +12.1
V V V V Ge Cr Ge Cr, Cm, ×1, 15.05, +14.8
V Ge V Cr V V Ge Cr, Cm, ×1, 14.40, +14.5
Cr Cr V V Ge V Ge V, Cm, ×1, 15.15, +14.8
V Cr Cr V Ge V Ge V, Cm, ×1, 15.00, +14.8
V Ge V Cr Cr V V Ge, Cm, ×1, 13.77, +5.6, left the framework
V Ge Ge Cr V V Cr V, Cm, ×1, 14.31, +8.4
V V Ge V Ge Cr Cr V, Cm, ×1, 14.96, +9.5
V V Ge Cr V V Cr Ge, Cm, ×1, 14.07, +2.2
Cr Ge V Cr V V V Ge, Cm, ×1, 13.90, +7.7, left the framework
Ge V V Cr V V Cr Ge, Cm, ×1, 14.90, +9.5
V V Ge V Ge V Cr Cr, Cm, ×1, 14.93, +8.6
Cr Cr Ge V Ge V V V, Cm, ×1, 14.96, +9.1
V Ge Ge Cr V V V Cr, Cm, ×1, 14.44, +9.5
Ge V V Cr V Cr V Ge, Cm, ×1, 15.03, +11.3
V V Ge V Ge Cr V Cr, Cm, ×1, 14.97, +10.1
V V Ge Cr V Cr V Ge, Cm, ×1, 14.17, +4.9
Cr V V V Cr V Ge Ge, Cm, ×1, 14.34, +6.9
V Ge Ge V V Cr V Cr, Cm, ×1, 14.40, +10.0
V V Ge Cr Ge V V Cr, Cm, ×1, 14.93, +9.2
Cr Ge Ge V Cr V V V, Cm, ×1, 14.48, +10.1
V V Cr V Cr V Ge Ge, Cm, ×1, 14.29, +6.4
V Cr Cr V V V Ge Ge, Cm, ×1, 14.28, +6.2
Ge Cr V V Cr V V Ge, Cm, ×1, 14.94, +8.8
V Ge Ge V V V Cr Cr, Cm, ×1, 14.32, +7.8
Ge V V V V Cr Cr Ge, Cm, ×1, 14.92, +9.9
Cr Cr V V V V Ge Ge, Cm, ×1, 14.33, +6.8
V V Ge V V Cr Cr Ge, Cm, ×1, 14.14, +3.2
V Cr Ge V Cr V V Ge, Cm, ×1, 14.08, +3.0
V Cr Ge V Ge Cr V V, Cm, ×1, 14.91, +11.1
V Ge V Cr V Cr V Ge, Cm, ×1, 13.85, +8.3, left the framework
V Cr V Cr V V Ge Ge, Cm, ×1, 14.30, +6.3
V Ge V V Ge Cr V Cr, Cm, ×1, 14.45, +12.3, left the framework
Cr V Ge Cr V V V Ge, Cm, ×1, 14.10, +2.7
V Ge Cr Cr V V Ge V, Cm, ×1, 14.33, +13.9
V Cr Ge V Ge V Cr V, Cm, ×1, 14.97, +9.3
V V V Cr Cr V Ge Ge, Cm, ×1, 14.32, +6.8
Ge V Cr Cr V V V Ge, Cm, ×1, 14.89, +9.3
Cr V Ge V Ge V V Cr, Cm, ×1, 14.93, +8.7
V Ge Ge Cr Cr V V V, Cm, ×1, 14.42, +9.8
Cr Ge Ge V V V V Cr, Cm, ×1, 14.49, +9.8
V Ge Ge V Cr Cr V V, Cm, ×1, 14.41, +10.8
V V V V Cr Cr Ge Ge, Cm, ×1, 14.42, +9.7
Ge V Cr V V Cr V Ge, Cm, ×1, 14.94, +9.8
Cr V V Cr Ge V Ge V, Cm, ×1, 15.24, +14.3
V Ge V V Cr V Ge Cr, Cm, ×1, 14.35, +14.8
V V Cr Cr Ge V Ge V, Cm, ×1, 15.19, +14.3
Cr V Ge V V Cr V Ge, Cm, ×1, 14.17, +3.9
V Ge Cr V V Cr Ge V, Cm, ×1, 14.44, +14.6
Cr V Ge V V V Cr Ge, Cm, ×1, 14.08, +2.6
V Ge V Cr Ge V V Cr, Cm, ×1, 14.62, +12.0, left the framework
V Cr V V V Cr Ge Ge, Cm, ×1, 14.33, +6.9
V Ge Ge V Cr V Cr V, Cm, ×1, 14.33, +8.2
V Cr Ge Cr Ge V V V, Cm, ×1, 14.99, +9.8
Ge V Cr V V V Cr Ge, Cm, ×1, 14.86, +9.6
V V Ge V Cr V Cr Ge, Cm, ×1, 14.07, +1.8
V Cr Ge V V Cr V Ge, Cm, ×1, 14.17, +3.7
Ge Cr V V V Cr V Ge, Cm, ×1, 14.99, +9.9
Ge V V V Cr V Cr Ge, Cm, ×1, 14.87, +8.2
Cr Ge Ge V V V Cr V, Cm, ×1, 14.35, +9.0
Cr V V V V Cr Ge Ge, Cm, ×1, 14.45, +8.3
Ge Cr V V V V Cr Ge, Cm, ×1, 14.92, +8.9
Ge V V V Cr Cr V Ge, Cm, ×1, 14.97, +9.4
V Ge Ge V Cr V V Cr, Cm, ×1, 14.52, +10.1
Cr V Ge Cr Ge V V V, Cm, ×1, 14.98, +8.8
V V Cr V V Cr Ge Ge, Cm, ×1, 14.48, +7.9
Cr Ge Ge V V Cr V V, Cm, ×1, 14.45, +11.1
V Ge Cr V V V Ge Cr, Cm, ×1, 14.40, +14.5
V V Ge V Cr Cr V Ge, Cm, ×1, 14.15, +3.8
V Cr Ge V V V Cr Ge, Cm, ×1, 14.10, +2.1
V Ge V V Cr Cr Ge V, Cm, ×1, 14.41, +14.2
V Ge V Cr Cr V Ge V, Cm, ×1, 14.30, +13.4
Cr V V V Ge V Ge Cr, Cm, ×1, 15.11, +14.7
V V Cr V Ge V Ge Cr, Cm, ×1, 14.97, +14.2
V V Ge Cr Cr V V Ge, Cm, ×1, 14.09, +2.9
Ge V V Cr Cr V V Ge, Cm, ×1, 14.96, +9.0
V V Cr Cr V V Ge Ge, Cm, ×1, 14.28, +6.8
Cr V Ge V Ge Cr V V, Cm, ×1, 14.89, +10.3
Cr Ge Ge Cr V V V V, Cm, ×1, 14.49, +10.5
Cr V V Cr V V Ge Ge, Cm, ×1, 14.33, +7.3
Cr V Ge V Ge V Cr V, Cm, ×1, 14.96, +8.7
V Cr Ge V Ge V V Cr, Cm, ×1, 14.93, +10.5
Ge Cr V Cr V V V Ge, Cm, ×1, 14.96, +9.4
V Cr Ge Cr V V V Ge, Cm, ×1, 14.10, +2.6

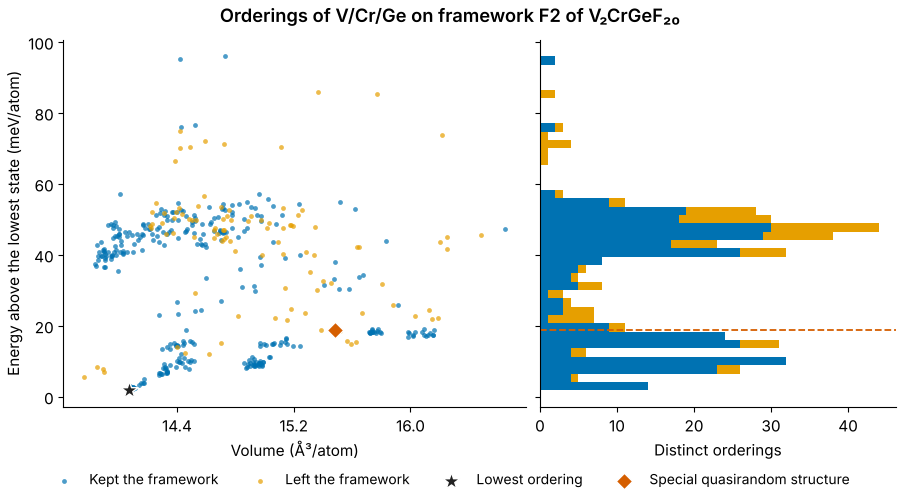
The 420 distinct orderings of V/Cr/Ge in the 48-atom cell of framework F2 lie from +1.8 to +96.0 meV/atom once relaxed. The special quasirandom structure lies at +18.8. The mean over all arrangements is +33.7. In 100 the atoms left the framework.
